# Thermoelectric transport: Ca3Sc2Cr2S3F18, polymorph F2

The bands are VASP's, in r²SCAN, with a Hubbard U where the polymorph has one.

The nominal charges in Ca3Sc2Cr2S3F18 are Ca +2, Sc +3, Cr +6, S -2 and F -1.

## Thermoelectric transport in Ca3Sc2Cr2S3F18 (F2)

The values are those of one ordering, F2-1, which stands for 76% of the polymorph at 300 K. The other orderings are left out, and so is the scattering by disorder. The bands, and any rates of scattering, are those of the calculation of the carriers.

### From the bands alone

The Seebeck coefficient S is the mean entropy that a carrier takes with it, over its charge. It depends on how the time between collisions changes with energy, and not on its size, so with few carriers, all of one kind, the bands nearly settle it. Rigid bands are filled to each doping. Two simple models show how much it hangs on the scattering: one time for all carriers, and a rate in proportion to the density of states, as sound waves give. σ/τ is the conductivity for each second of that one time. A mean S is tr(σS)/tr σ, in which each direction counts by its conductivity, so off-diagonal terms can put it outside the three entries shown. The second model's rate can turn the sign of S, which is that model's doing and no prediction. Where heat excites about as many carriers as the doping gives, electrons and holes cancel in S, which then hangs on the gap and on the ratio of their times.

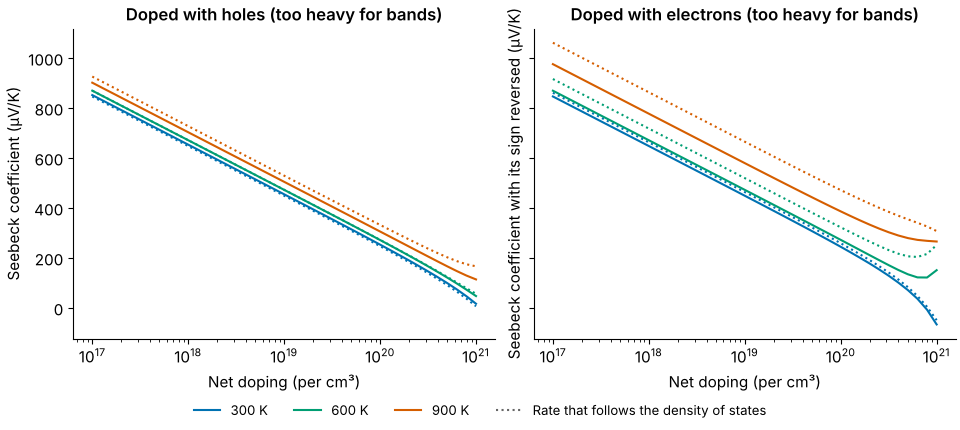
The Seebeck coefficient of Ca3Sc2Cr2S3F18 (F2) from its bands alone, for grains side by side. Solid lines give every carrier the same time between collisions, and dotted ones a rate of scattering in proportion to the density of states. Where the carriers are too heavy for bands, the values are only formal.

With holes, which are too heavy for band transport, so that these are formal values, BoltzTraP2's sums give the following, with S in μV/K:

| T (K) | Net doping per cm³ | Fermi level into the band (eV) | S xx | S yy | S zz | Mean S | Mean S in the second model | σ/τ (S/(m s)) |
| --- | --- | --- | --- | --- | --- | --- | --- | --- |
| 300 | 10¹⁷ | −0.230 | +852 | +839 | +814 | +852 | +846 | 1.27×10¹⁴ |
| 300 | 3×10¹⁷ | −0.201 | +757 | +745 | +719 | +757 | +752 | 3.82×10¹⁴ |
| 300 | 10¹⁸ | −0.170 | +654 | +641 | +615 | +653 | +648 | 1.27×10¹⁵ |
| 300 | 3×10¹⁸ | −0.142 | +559 | +546 | +521 | +559 | +553 | 3.82×10¹⁵ |
| 300 | 10¹⁹ | −0.110 | +455 | +442 | +417 | +455 | +449 | 1.27×10¹⁶ |
| 300 | 3×10¹⁹ | −0.082 | +359 | +347 | +321 | +359 | +354 | 3.77×10¹⁶ |
| 300 | 10²⁰ | −0.049 | +253 | +243 | +216 | +253 | +247 | 1.21×10¹⁷ |
| 300 | 3×10²⁰ | −0.017 | +151 | +145 | +115 | +151 | +144 | 3.26×10¹⁷ |
| 300 | 10²¹ | +0.028 | +16 | +23 | −11 | +16 | +6 | 6.65×10¹⁷ |
| 600 | 10¹⁷ | −0.488 | +870 | +863 | +845 | +870 | +870 | 6.34×10¹³ |
| 600 | 3×10¹⁷ | −0.431 | +775 | +768 | +751 | +775 | +775 | 1.90×10¹⁴ |
| 600 | 10¹⁸ | −0.369 | +671 | +664 | +647 | +671 | +671 | 6.34×10¹⁴ |
| 600 | 3×10¹⁸ | −0.312 | +577 | +570 | +552 | +576 | +577 | 1.90×10¹⁵ |
| 600 | 10¹⁹ | −0.250 | +473 | +466 | +448 | +473 | +473 | 6.31×10¹⁵ |
| 600 | 3×10¹⁹ | −0.192 | +377 | +370 | +353 | +377 | +378 | 1.88×10¹⁶ |
| 600 | 10²⁰ | −0.128 | +272 | +265 | +247 | +272 | +272 | 6.05×10¹⁶ |
| 600 | 3×10²⁰ | −0.067 | +171 | +164 | +146 | +171 | +173 | 1.64×10¹⁷ |
| 600 | 10²¹ | +0.017 | +47 | +34 | +14 | +47 | +56 | 3.61×10¹⁷ |
| 900 | 10¹⁷ | −0.750 | +902 | +875 | +859 | +902 | +926 | 4.42×10¹³ |
| 900 | 3×10¹⁷ | −0.665 | +807 | +781 | +764 | +807 | +831 | 1.32×10¹⁴ |
| 900 | 10¹⁸ | −0.572 | +703 | +677 | +661 | +703 | +728 | 4.41×10¹⁴ |
| 900 | 3×10¹⁸ | −0.486 | +609 | +582 | +566 | +608 | +633 | 1.32×10¹⁵ |
| 900 | 10¹⁹ | −0.393 | +505 | +478 | +462 | +505 | +529 | 4.40×10¹⁵ |
| 900 | 3×10¹⁹ | −0.307 | +410 | +383 | +367 | +410 | +435 | 1.31×10¹⁶ |
| 900 | 10²⁰ | −0.211 | +306 | +277 | +261 | +306 | +332 | 4.25×10¹⁶ |
| 900 | 3×10²⁰ | −0.119 | +210 | +178 | +160 | +210 | +241 | 1.18×10¹⁷ |
| 900 | 10²¹ | +0.002 | +114 | +55 | +32 | +114 | +166 | 2.96×10¹⁷ |

With four different tenths of the k-points left out of the fit, the mean S at 300 K and 10¹⁹ holes per cm³ is +453.6, +454.3, +453.9 and +454.4.

With electrons, which are too heavy for band transport, so that these are formal values, BoltzTraP2's sums give the following, with S in μV/K:

| T (K) | Net doping per cm³ | Fermi level into the band (eV) | S xx | S yy | S zz | Mean S | Mean S in the second model | σ/τ (S/(m s)) |
| --- | --- | --- | --- | --- | --- | --- | --- | --- |
| 300 | 10¹⁷ | −0.227 | −847 | −782 | −814 | −846 | −861 | 4.98×10¹³ |
| 300 | 3×10¹⁷ | −0.198 | −752 | −687 | −719 | −752 | −767 | 1.49×10¹⁴ |
| 300 | 10¹⁸ | −0.167 | −649 | −584 | −615 | −648 | −663 | 4.97×10¹⁴ |
| 300 | 3×10¹⁸ | −0.139 | −554 | −489 | −521 | −553 | −568 | 1.49×10¹⁵ |
| 300 | 10¹⁹ | −0.107 | −450 | −385 | −416 | −449 | −464 | 4.97×10¹⁵ |
| 300 | 3×10¹⁹ | −0.078 | −354 | −288 | −321 | −353 | −368 | 1.48×10¹⁶ |
| 300 | 10²⁰ | −0.045 | −245 | −179 | −213 | −245 | −259 | 4.88×10¹⁶ |
| 300 | 3×10²⁰ | −0.010 | −135 | −70 | −105 | −135 | −147 | 1.38×10¹⁷ |
| 300 | 10²¹ | +0.065 | +67 | −14 | +77 | +66 | +49 | 2.00×10¹⁷ |
| 600 | 10¹⁷ | −0.468 | −870 | −870 | −852 | −869 | −916 | 3.56×10¹³ |
| 600 | 3×10¹⁷ | −0.412 | −775 | −775 | −757 | −775 | −822 | 1.07×10¹⁴ |
| 600 | 10¹⁸ | −0.349 | −671 | −672 | −653 | −671 | −718 | 3.56×10¹⁴ |
| 600 | 3×10¹⁸ | −0.292 | −577 | −577 | −558 | −576 | −623 | 1.07×10¹⁵ |
| 600 | 10¹⁹ | −0.230 | −473 | −474 | −455 | −472 | −519 | 3.55×10¹⁵ |
| 600 | 3×10¹⁹ | −0.172 | −377 | −380 | −360 | −377 | −425 | 1.06×10¹⁶ |
| 600 | 10²⁰ | −0.107 | −272 | −280 | −255 | −272 | −322 | 3.44×10¹⁶ |
| 600 | 3×10²⁰ | −0.039 | −176 | −203 | −161 | −176 | −235 | 9.46×10¹⁶ |
| 600 | 10²¹ | +0.081 | −150 | −204 | −164 | −151 | −252 | 2.24×10¹⁷ |
| 900 | 10¹⁷ | −0.716 | −976 | −1004 | −1047 | −976 | −1062 | 3.66×10¹³ |
| 900 | 3×10¹⁷ | −0.631 | −881 | −909 | −952 | −881 | −967 | 1.10×10¹⁴ |
| 900 | 10¹⁸ | −0.537 | −777 | −805 | −848 | −777 | −863 | 3.66×10¹⁴ |
| 900 | 3×10¹⁸ | −0.452 | −683 | −711 | −754 | −683 | −769 | 1.10×10¹⁵ |
| 900 | 10¹⁹ | −0.358 | −579 | −608 | −651 | −579 | −665 | 3.66×10¹⁵ |
| 900 | 3×10¹⁹ | −0.272 | −486 | −515 | −559 | −486 | −572 | 1.10×10¹⁶ |
| 900 | 10²⁰ | −0.174 | −386 | −417 | −464 | −386 | −472 | 3.64×10¹⁶ |
| 900 | 3×10²⁰ | −0.076 | −306 | −340 | −399 | −306 | −388 | 1.08×10¹⁷ |
| 900 | 10²¹ | +0.077 | −265 | −271 | −395 | −266 | −307 | 4.33×10¹⁷ |

With four different tenths of the k-points left out of the fit, the mean S at 300 K and 10¹⁹ electrons per cm³ is −448.9, −448.7, −448.8 and −448.8.

### Limits

The error bar on a Seebeck coefficient from the bands alone is its largest change when a tenth of the k-points is left out of the fit. That covers the sampling alone, and not the functional or the model. U − J is 2.5 eV on Cr d, as fixed by matching HSE06's moment in this compound. The moments were started parallel, as in the lowest of the calculated orders that fit this cell, and the cell ended with 12.0 μB. That state is kept at every temperature. That parts the two spins' edges by 5 meV for holes and 316 meV for electrons. Once heat disorders the moments both spins would count alike, which can double a band's effective density of states and add up to (k/e) ln 2 to the size of its Seebeck coefficient. Any open shell's filling is the one in which the run settled, and wasn't compared with others. No power factor is given. Moments that heat has disordered would scatter the carriers and change their bands, which this calculation leaves out. The holes are so heavy that they may hop, and the Seebeck coefficient of a band then doesn't apply. The electrons are so heavy that they may hop, and the Seebeck coefficient of a band then doesn't apply. The bands are taken as rigid, and as they are at 0 K. Whether the crystal can be doped so far, or survives these temperatures, isn't decided here.
